# Powder patterns and thermal motion: La2Cr5O18, polymorph S2

DFT here is VASP in r²SCAN+rVV10.

The nominal charges in La2Cr5O18 are La +3, Cr +6 and O -2.

The phonons here are calculated in the learned interatomic potential that was used for the structure search.

A powder pattern is how a laboratory would recognise the phase. The lines' places follow from the cell by Bragg's law, λ = 2d sin θ, and their strengths from the structure factor F = Σ f·exp(−2π² g·U·g)·exp(2πi g·r), summed over the atoms. Here g is the reciprocal vector of length 1/d, r an atom's place, U its tensor of mean square displacements, and f its scattering strength. For X-rays f starts at the atomic number and falls with sin θ/λ, and for neutrons it's a fixed length, which doesn't grow with the atomic number. Both come from standard tables for neutral, natural atoms. The wavelength is set to λ = 1.5406 Å (copper Kα₁) throughout.

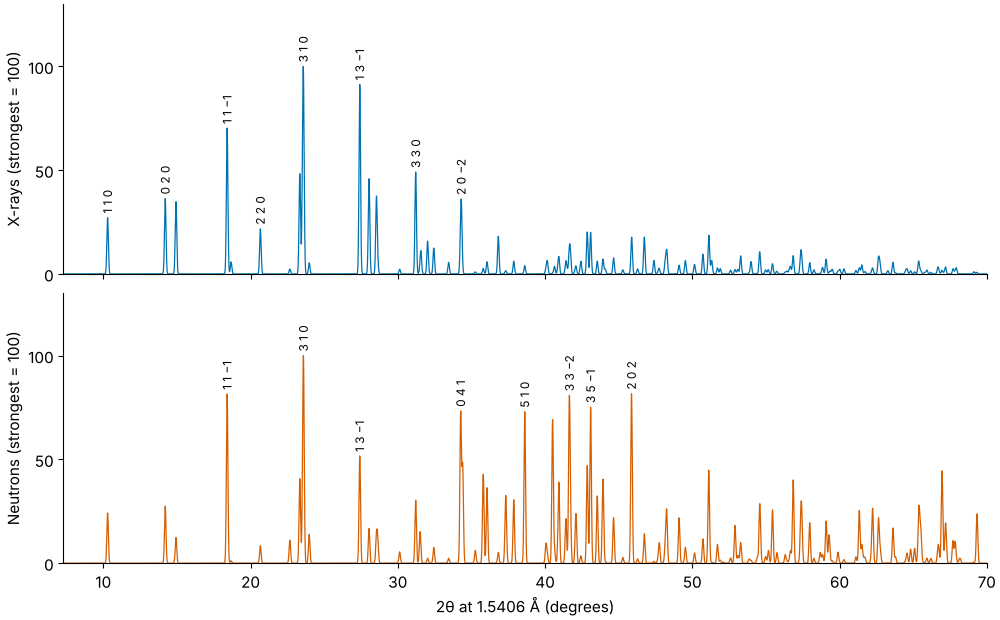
The calculated powder pattern of S2, for X-rays (top) and neutrons (bottom). Lines are given a full width of 0.12°, and some strong peaks are labelled, in the conventional cell of S2, by the reflection that adds the most at their top.

## Polymorph S2

DFT's static cell, in Cm, has a = 12.793, b = 12.456 and c = 5.123 Å, with α = 90.0°, β = 112.4° and γ = 90.0°. The thermal strain comes from the learned potential's phonons in twelve strained cells. To first order it is the elastic compliance times Σ E·γ/V, where E is a mode's energy with its zero-point part, γ its Grüneisen tensor and V the volume. At 300 K that gives 0.61%, 0.03% and 1.95% along a, b and c. The cell then has a = 12.871, b = 12.460 and c = 5.223 Å, with α = 90.0°, β = 112.9° and γ = 90.0°, which is 2.2% larger in volume. The fractional coordinates are left as DFT's.

### Thermal motion

An atom of mass m has U = Σ E·e·e*/(m·ω²), averaged over the mesh's wave vectors and summed over the branches, where E is a mode's energy with its zero-point part and e the atom's part of its eigenvector. These come from the learned potential's harmonic phonons, on a mesh of 12×8×8. A finite mesh misses a little of the longest waves' motion. At 300 K the distinct sites have the following, in Å², with B = 8π²U for the mean.

| Element and Wyckoff letter | x | y | z | Least U | Middle | Greatest | Mean U | B |
| --- | --- | --- | --- | --- | --- | --- | --- | --- |
| O b | 0.5785 | 0.8708 | 0.4736 | 0.0102 | 0.0185 | 0.0371 | 0.0219 | 1.73 |
| O b | 0.1835 | 0.1383 | 0.8857 | 0.0093 | 0.0171 | 0.0347 | 0.0203 | 1.61 |
| O b | 0.3804 | 0.1125 | 0.7272 | 0.0099 | 0.0196 | 0.0735 | 0.0343 | 2.71 |
| O b | 0.7859 | 0.8486 | 0.8571 | 0.0146 | 0.0260 | 0.0310 | 0.0238 | 1.88 |
| O b | 0.4752 | 0.6595 | 0.5099 | 0.0115 | 0.0272 | 0.0392 | 0.0260 | 2.05 |
| O a | 0.1943 | 0.0000 | 0.4596 | 0.0136 | 0.0258 | 0.0351 | 0.0248 | 1.96 |
| O b | 0.7402 | 0.7856 | 0.3362 | 0.0124 | 0.0187 | 0.0416 | 0.0242 | 1.91 |
| O b | 0.5231 | 0.2895 | 0.0394 | 0.0102 | 0.0187 | 0.0399 | 0.0229 | 1.81 |
| O a | 0.7455 | 0.0000 | 0.4404 | 0.0161 | 0.0161 | 0.0262 | 0.0195 | 1.54 |
| O a | 0.0160 | 0.0000 | 0.8973 | 0.0118 | 0.0194 | 0.0248 | 0.0187 | 1.47 |
| O a | 0.3584 | 0.0000 | 0.2646 | 0.0104 | 0.0176 | 0.0204 | 0.0161 | 1.27 |
| Cr b | 0.7115 | 0.1273 | 0.5294 | 0.0091 | 0.0116 | 0.0168 | 0.0125 | 0.99 |
| Cr b | 0.5516 | 0.3706 | 0.8324 | 0.0077 | 0.0102 | 0.0151 | 0.0110 | 0.87 |
| Cr a | 0.3269 | 0.0000 | 0.5563 | 0.0084 | 0.0095 | 0.0140 | 0.0106 | 0.84 |
| La b | 0.3825 | 0.1949 | 0.1754 | 0.0077 | 0.0090 | 0.0216 | 0.0127 | 1.01 |

| T (K) | Mean U of O | Mean U of Cr | Mean U of La |
| --- | --- | --- | --- |
| 0 | 0.0050 | 0.0019 | 0.0014 |
| 100 | 0.0094 | 0.0043 | 0.0045 |
| 200 | 0.0164 | 0.0079 | 0.0086 |
| 300 | 0.0237 | 0.0115 | 0.0127 |
| 400 | 0.0311 | 0.0152 | 0.0169 |
| 600 | 0.0462 | 0.0227 | 0.0253 |
| 900 | 0.0690 | 0.0340 | 0.0380 |

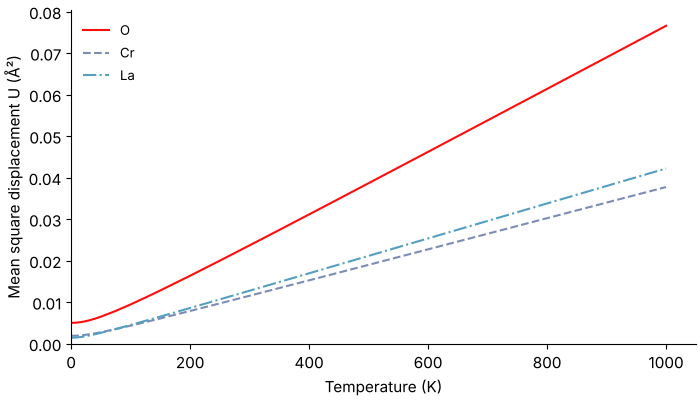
The harmonic mean square displacement along one direction in S2, averaged over directions and over each element's atoms. What remains at 0 K is zero-point motion.

### The strongest X-ray line, worked through

For 1 3 −1, d = 3.2506 Å, so 2θ = 27.42° and sin θ/λ = 0.1538 per Å. Each element's sum is over its atoms in the calculated cell of 25, and holds their phases and thermal factors.

| Element | f (electrons) | Sum, real part | Imaginary part |
| --- | --- | --- | --- |
| O | 6.41 | 0.838 | −0.527 |
| Cr | 19.88 | −0.757 | −3.746 |
| La | 48.26 | −0.453 | −1.618 |

Adding f times each sum gives |F| = 159.1 electrons. The line's strength is |F|² times the number of equivalent reflections, 4, times the Lorentz and polarisation factor (1 + cos²2θ)/(sin²θ·cos θ) = 32.8. Neutrons have the same form without the factor 1 + cos²2θ.

### Lines

From 2θ = 3.1° to 70°, 169 distinct reflections reach 1% of the strongest for X-rays or for neutrons. These are the 150 strongest. Reflections that overlap are listed apart.

| h k l | d (Å) | 2θ (°) | Equivalents | X-ray F (electrons) | X-ray strength (strongest = 100) | Neutron F (fm) | Neutron strength (strongest = 100) |
| --- | --- | --- | --- | --- | --- | --- | --- |
| 1 1 0 | 8.5894 | 10.29 | 4 | 31.7 | 29.7 | 7.9 | 31.9 |
| 0 2 0 | 6.2302 | 14.20 | 2 | 71.8 | 39.8 | 16.3 | 36.1 |
| 2 0 0 | 5.9282 | 14.93 | 2 | 74.1 | 38.2 | 11.6 | 16.4 |
| 1 1 −1 | 4.8160 | 18.41 | 4 | 89.9 | 73.4 | 24.8 | 100.0 |
| 0 0 1 | 4.8110 | 18.43 | 2 | 29.4 | 3.9 | 9.9 | 8.0 |
| 2 0 −1 | 4.7473 | 18.68 | 2 | 37.9 | 6.3 | 4.3 | 1.5 |
| 2 2 0 | 4.2947 | 20.67 | 4 | 57.7 | 23.8 | 9.2 | 11.1 |
| 1 3 0 | 3.9199 | 22.67 | 4 | 20.8 | 2.6 | 11.6 | 14.7 |
| 0 2 1 | 3.8078 | 23.34 | 4 | 97.7 | 53.0 | 22.9 | 53.7 |
| 2 2 −1 | 3.7760 | 23.54 | 4 | 95.2 | 49.3 | 16.7 | 28.3 |
| 1 1 1 | 3.7688 | 23.59 | 4 | 27.3 | 4.0 | 16.0 | 25.9 |
| 3 1 0 | 3.7672 | 23.60 | 4 | 115.6 | 72.5 | 29.8 | 88.9 |
| 3 1 −1 | 3.7078 | 23.98 | 4 | 33.6 | 5.9 | 13.7 | 18.3 |
| 1 3 −1 | 3.2506 | 27.42 | 4 | 159.1 | 100.0 | 30.0 | 68.0 |
| 2 0 1 | 3.1791 | 28.05 | 2 | 163.3 | 50.2 | 24.7 | 22.0 |
| 4 0 −1 | 3.1243 | 28.55 | 2 | 148.1 | 39.8 | 21.9 | 16.8 |
| 0 4 0 | 3.1151 | 28.63 | 2 | 53.3 | 5.1 | 20.0 | 13.9 |
| 4 0 0 | 2.9641 | 30.13 | 2 | 39.1 | 2.5 | 15.1 | 7.2 |
| 1 3 1 | 2.8638 | 31.21 | 4 | 47.5 | 6.8 | 14.5 | 12.4 |
| 3 3 0 | 2.8631 | 31.21 | 4 | 125.4 | 47.1 | 21.7 | 27.8 |
| 3 3 −1 | 2.8368 | 31.51 | 4 | 31.0 | 2.8 | 18.5 | 19.9 |
| 2 2 1 | 2.8317 | 31.57 | 4 | 60.5 | 10.7 | 2.5 | 0.4 |
| 4 2 −1 | 2.7928 | 32.02 | 4 | 78.2 | 17.3 | 7.5 | 3.2 |
| 2 4 0 | 2.7576 | 32.44 | 4 | 70.5 | 13.7 | 13.5 | 10.0 |
| 4 2 0 | 2.6766 | 33.45 | 4 | 48.8 | 6.1 | 7.8 | 3.1 |
| 0 4 1 | 2.6148 | 34.27 | 4 | 79.8 | 15.6 | 42.7 | 90.3 |
| 2 0 −2 | 2.6109 | 34.32 | 2 | 154.3 | 29.0 | 18.1 | 8.1 |
| 2 4 −1 | 2.6045 | 34.41 | 4 | 14.5 | 0.5 | 34.7 | 59.3 |
| 3 1 1 | 2.5433 | 35.26 | 4 | 21.5 | 1.1 | 13.1 | 8.1 |
| 1 1 −2 | 2.5072 | 35.79 | 4 | 24.0 | 1.3 | 17.8 | 14.4 |
| 5 1 −1 | 2.5057 | 35.81 | 4 | 27.4 | 1.7 | 30.7 | 43.0 |
| 3 1 −2 | 2.4890 | 36.06 | 4 | 54.3 | 6.5 | 32.6 | 47.9 |
| 1 5 0 | 2.4388 | 36.82 | 4 | 97.6 | 19.9 | 12.6 | 6.9 |
| 2 2 −2 | 2.4080 | 37.31 | 4 | 23.0 | 1.1 | 25.3 | 27.1 |
| 0 0 2 | 2.4055 | 37.35 | 2 | 26.6 | 0.7 | 30.2 | 19.3 |
| 4 0 −2 | 2.3736 | 37.87 | 2 | 82.6 | 6.7 | 44.2 | 40.3 |
| 5 1 0 | 2.3295 | 38.62 | 4 | 48.1 | 4.4 | 49.1 | 96.2 |
| 1 5 −1 | 2.2491 | 40.06 | 4 | 38.3 | 2.5 | 17.6 | 11.6 |
| 0 2 2 | 2.2440 | 40.15 | 4 | 62.0 | 6.6 | 12.1 | 5.4 |
| 2 4 1 | 2.2250 | 40.51 | 4 | 15.2 | 0.4 | 49.9 | 90.9 |
| 4 2 −2 | 2.2181 | 40.64 | 4 | 48.7 | 4.0 | 14.5 | 7.7 |
| 4 4 −1 | 2.2059 | 40.88 | 4 | 40.7 | 2.7 | 13.2 | 6.2 |
| 3 3 1 | 2.2026 | 40.94 | 4 | 69.1 | 7.9 | 36.8 | 48.6 |
| 1 3 −2 | 2.1790 | 41.40 | 4 | 47.2 | 3.6 | 22.3 | 17.5 |
| 5 3 −1 | 2.1781 | 41.42 | 4 | 44.3 | 3.2 | 17.8 | 11.1 |
| 3 3 −2 | 2.1670 | 41.64 | 4 | 81.5 | 10.6 | 52.3 | 95.2 |
| 1 1 2 | 2.1634 | 41.72 | 4 | 79.3 | 10.0 | 28.7 | 28.5 |
| 4 4 0 | 2.1473 | 42.04 | 4 | 29.9 | 1.4 | 12.1 | 5.0 |
| 6 0 −1 | 2.1446 | 42.10 | 2 | 66.7 | 3.4 | 41.0 | 28.7 |
| 5 1 −2 | 2.1288 | 42.43 | 4 | 66.3 | 6.7 | 11.7 | 4.6 |
| 1 5 1 | 2.1083 | 42.86 | 4 | 97.4 | 14.2 | 24.7 | 20.2 |
| 3 5 0 | 2.1080 | 42.87 | 4 | 73.3 | 8.0 | 35.6 | 41.9 |
| 3 5 −1 | 2.0974 | 43.09 | 4 | 122.2 | 22.0 | 55.0 | 99.2 |
| 0 6 0 | 2.0767 | 43.54 | 2 | 96.9 | 6.8 | 51.5 | 42.7 |
| 5 3 0 | 2.0593 | 43.93 | 4 | 74.6 | 7.9 | 41.0 | 53.4 |
| 4 2 1 | 2.0526 | 44.08 | 4 | 42.9 | 2.6 | 4.9 | 0.7 |
| 6 2 −1 | 2.0278 | 44.65 | 4 | 79.4 | 8.6 | 30.6 | 28.8 |
| 2 4 −2 | 2.0010 | 45.28 | 4 | 40.3 | 2.1 | 11.0 | 3.6 |
| 2 0 2 | 1.9770 | 45.86 | 2 | 80.9 | 4.2 | 69.0 | 69.9 |
| 6 0 0 | 1.9761 | 45.89 | 2 | 155.8 | 15.5 | 52.3 | 40.2 |
| 2 6 0 | 1.9600 | 46.28 | 4 | 46.1 | 2.7 | 9.6 | 2.7 |
| 1 3 2 | 1.9419 | 46.74 | 4 | 110.1 | 14.9 | 16.7 | 8.0 |
| 6 0 −2 | 1.9419 | 46.74 | 2 | 86.9 | 4.6 | 27.4 | 10.7 |
| 5 3 −2 | 1.9167 | 47.39 | 4 | 77.4 | 7.1 | 6.6 | 1.2 |
| 0 4 2 | 1.9039 | 47.73 | 4 | 39.5 | 1.8 | 10.2 | 2.8 |
| 2 6 −1 | 1.9027 | 47.76 | 4 | 32.6 | 1.2 | 19.4 | 10.4 |
| 4 4 −2 | 1.8880 | 48.16 | 4 | 74.4 | 6.3 | 19.9 | 10.7 |
| 2 2 2 | 1.8844 | 48.26 | 4 | 80.4 | 7.4 | 33.1 | 29.5 |
| 6 2 0 | 1.8836 | 48.28 | 4 | 67.1 | 5.1 | 11.7 | 3.7 |
| 6 2 −2 | 1.8539 | 49.10 | 4 | 64.9 | 4.6 | 33.2 | 28.8 |
| 5 1 1 | 1.8390 | 49.53 | 4 | 81.3 | 7.1 | 19.8 | 10.1 |
| 7 1 −1 | 1.8176 | 50.15 | 4 | 69.6 | 5.1 | 16.2 | 6.6 |
| 3 5 1 | 1.7985 | 50.72 | 4 | 101.2 | 10.4 | 24.9 | 15.4 |
| 1 5 −2 | 1.7855 | 51.11 | 4 | 122.8 | 15.1 | 47.9 | 56.3 |
| 5 5 −1 | 1.7850 | 51.13 | 4 | 71.5 | 5.1 | 10.8 | 2.9 |
| 3 5 −2 | 1.7789 | 51.32 | 4 | 84.1 | 7.0 | 4.5 | 0.5 |
| 6 4 −1 | 1.7664 | 51.71 | 4 | 57.3 | 3.2 | 22.2 | 11.9 |
| 1 7 0 | 1.7603 | 51.90 | 4 | 54.0 | 2.8 | 8.9 | 1.9 |
| 2 6 1 | 1.7386 | 52.60 | 4 | 45.7 | 2.0 | 11.9 | 3.3 |
| 4 6 −1 | 1.7295 | 52.90 | 4 | 49.7 | 2.3 | 32.1 | 23.8 |
| 3 1 −3 | 1.7238 | 53.08 | 4 | 47.7 | 2.1 | 5.3 | 0.6 |
| 7 1 −2 | 1.7231 | 53.11 | 4 | 17.3 | 0.3 | 13.6 | 4.2 |
| 5 5 0 | 1.7179 | 53.28 | 4 | 95.3 | 8.3 | 22.5 | 11.6 |
| 4 6 0 | 1.7008 | 53.86 | 4 | 25.3 | 0.6 | 10.8 | 2.6 |
| 5 3 1 | 1.6970 | 53.99 | 4 | 85.8 | 6.5 | 8.9 | 1.8 |
| 1 7 −1 | 1.6849 | 54.41 | 4 | 14.0 | 0.2 | 12.6 | 3.5 |
| 7 3 −1 | 1.6802 | 54.58 | 4 | 116.1 | 11.6 | 39.9 | 35.1 |
| 7 1 0 | 1.6783 | 54.64 | 4 | 16.1 | 0.2 | 16.1 | 5.7 |
| 6 4 0 | 1.6687 | 54.98 | 4 | 42.6 | 1.5 | 10.5 | 2.4 |
| 2 2 −3 | 1.6639 | 55.16 | 4 | 49.7 | 2.1 | 12.5 | 3.4 |
| 1 1 −3 | 1.6633 | 55.18 | 4 | 14.3 | 0.2 | 15.0 | 4.9 |
| 4 2 −3 | 1.6559 | 55.44 | 4 | 80.6 | 5.4 | 39.7 | 33.8 |
| 5 1 −3 | 1.6474 | 55.76 | 4 | 3.3 | 0.0 | 16.8 | 6.0 |
| 5 5 −2 | 1.6325 | 56.31 | 4 | 33.5 | 0.9 | 15.9 | 5.3 |
| 1 7 1 | 1.6232 | 56.66 | 4 | 64.7 | 3.3 | 11.3 | 2.7 |
| 3 7 0 | 1.6230 | 56.67 | 4 | 14.5 | 0.2 | 15.6 | 5.0 |
| 3 7 −1 | 1.6182 | 56.85 | 4 | 108.6 | 9.3 | 50.4 | 52.5 |
| 3 3 −3 | 1.6053 | 57.35 | 4 | 100.6 | 7.8 | 27.2 | 15.1 |
| 7 3 −2 | 1.6047 | 57.37 | 4 | 18.1 | 0.3 | 14.8 | 4.5 |
| 0 0 3 | 1.6037 | 57.42 | 2 | 137.5 | 7.3 | 47.0 | 22.5 |
| 8 0 −1 | 1.6027 | 57.45 | 2 | 41.5 | 0.7 | 28.8 | 8.4 |
| 4 0 2 | 1.5895 | 57.97 | 2 | 126.2 | 6.0 | 50.7 | 25.7 |
| 6 0 −3 | 1.5824 | 58.26 | 2 | 75.7 | 2.1 | 17.3 | 3.0 |
| 0 6 2 | 1.5720 | 58.68 | 4 | 19.3 | 0.3 | 18.6 | 6.8 |
| 7 3 0 | 1.5684 | 58.83 | 4 | 56.8 | 2.3 | 13.5 | 3.6 |
| 6 2 1 | 1.5676 | 58.86 | 4 | 42.1 | 1.3 | 10.6 | 2.2 |
| 4 6 −2 | 1.5630 | 59.06 | 4 | 41.8 | 1.3 | 12.7 | 3.1 |
| 8 0 −2 | 1.5621 | 59.09 | 2 | 137.0 | 6.8 | 50.0 | 24.3 |
| 0 8 0 | 1.5576 | 59.28 | 2 | 24.6 | 0.2 | 41.0 | 16.3 |
| 1 3 −3 | 1.5561 | 59.34 | 4 | 43.8 | 1.4 | 13.0 | 3.3 |
| 5 3 −3 | 1.5430 | 59.90 | 4 | 46.6 | 1.5 | 19.1 | 7.0 |
| 4 2 2 | 1.5402 | 60.02 | 4 | 58.4 | 2.4 | 3.2 | 0.2 |
| 6 2 −3 | 1.5337 | 60.30 | 4 | 62.8 | 2.7 | 10.9 | 2.2 |
| 8 2 −2 | 1.5152 | 61.11 | 4 | 52.5 | 1.8 | 14.7 | 4.0 |
| 2 4 −3 | 1.5102 | 61.34 | 4 | 69.9 | 3.2 | 42.7 | 33.4 |
| 2 8 0 | 1.5064 | 61.51 | 4 | 84.8 | 4.7 | 24.9 | 11.4 |
| 4 4 −3 | 1.5042 | 61.61 | 4 | 18.4 | 0.2 | 12.7 | 2.9 |
| 4 6 1 | 1.5017 | 61.72 | 4 | 42.4 | 1.2 | 13.7 | 3.4 |
| 6 6 −1 | 1.4919 | 62.17 | 4 | 35.2 | 0.8 | 17.8 | 5.7 |
| 5 5 1 | 1.4903 | 62.25 | 4 | 67.0 | 2.9 | 42.8 | 32.9 |
| 0 8 1 | 1.4818 | 62.64 | 4 | 109.7 | 7.6 | 37.8 | 25.5 |
| 2 8 −1 | 1.4799 | 62.73 | 4 | 92.4 | 5.4 | 19.2 | 6.5 |
| 7 1 −3 | 1.4787 | 62.79 | 4 | 2.6 | 0.0 | 10.8 | 2.1 |
| 1 7 −2 | 1.4614 | 63.62 | 4 | 70.1 | 3.0 | 22.9 | 9.2 |
| 5 7 −1 | 1.4611 | 63.63 | 4 | 71.8 | 3.2 | 27.7 | 13.4 |
| 3 7 −2 | 1.4578 | 63.80 | 4 | 30.5 | 0.6 | 15.2 | 4.0 |
| 8 2 0 | 1.4418 | 64.59 | 4 | 65.0 | 2.5 | 18.9 | 6.1 |
| 6 4 1 | 1.4371 | 64.83 | 4 | 53.5 | 1.7 | 22.9 | 8.9 |
| 2 6 2 | 1.4319 | 65.09 | 4 | 30.2 | 0.5 | 19.0 | 6.1 |
| 6 6 0 | 1.4316 | 65.11 | 4 | 32.2 | 0.6 | 14.4 | 3.5 |
| 3 5 −3 | 1.4270 | 65.34 | 4 | 24.8 | 0.4 | 16.2 | 4.4 |
| 7 5 −2 | 1.4265 | 65.36 | 4 | 96.4 | 5.4 | 25.1 | 10.5 |
| 0 4 3 | 1.4258 | 65.40 | 4 | 41.4 | 1.0 | 32.9 | 18.1 |
| 8 4 −1 | 1.4251 | 65.44 | 4 | 40.4 | 0.9 | 23.6 | 9.3 |
| 5 7 0 | 1.4236 | 65.52 | 4 | 46.0 | 1.2 | 25.8 | 11.1 |
| 5 1 2 | 1.4234 | 65.52 | 4 | 18.8 | 0.2 | 19.7 | 6.5 |
| 6 4 −3 | 1.4108 | 66.18 | 4 | 37.6 | 0.8 | 12.1 | 2.4 |
| 7 3 −3 | 1.4018 | 66.66 | 4 | 64.3 | 2.3 | 18.3 | 5.5 |
| 7 5 0 | 1.4009 | 66.72 | 4 | 54.3 | 1.6 | 14.0 | 3.2 |
| 9 1 −2 | 1.4004 | 66.74 | 4 | 28.1 | 0.4 | 19.4 | 6.1 |
| 8 4 −2 | 1.3964 | 66.96 | 4 | 59.0 | 1.9 | 60.1 | 58.5 |
| 4 8 −1 | 1.3939 | 67.09 | 4 | 31.4 | 0.5 | 14.4 | 3.4 |
| 1 5 −3 | 1.3921 | 67.19 | 4 | 81.1 | 3.6 | 36.4 | 21.4 |
| 8 0 −3 | 1.3912 | 67.24 | 2 | 17.2 | 0.1 | 26.1 | 5.5 |
| 1 7 2 | 1.3830 | 67.69 | 4 | 7.7 | 0.0 | 25.6 | 10.5 |
| 5 5 −3 | 1.3827 | 67.71 | 4 | 71.4 | 2.7 | 15.5 | 3.8 |
| 2 2 3 | 1.3802 | 67.85 | 4 | 47.1 | 1.2 | 28.8 | 13.2 |
| 4 8 0 | 1.3788 | 67.93 | 4 | 74.0 | 2.9 | 10.6 | 1.8 |
| 1 9 0 | 1.3752 | 68.13 | 4 | 7.3 | 0.0 | 11.7 | 2.1 |
| 7 3 1 | 1.3543 | 69.33 | 4 | 5.7 | 0.0 | 44.9 | 31.2 |

## Limits

As a test, six supercells were drawn from the harmonic phonons' own distribution of displacements, with zero-point motion. This is the rms force that the harmonic constants miss in them, as a share of the whole, at the first of 100, 300 and 600 K where it passes 40%. The test's supercell is smaller than the phonons', and has harmonic constants of its own. A large share need not shift an element's mean frequency much.

| T (K) | All atoms of S2 | O | Cr | La |
| --- | --- | --- | --- | --- |
| 600 | 48% | 55% | 37% | 51% |

Texture, absorption, anomalous scattering and diffuse scattering are left out. With the force constants interpolated between the supercell's own wave vectors, S2 has imaginary modes down to 0.64i THz, which are left out of any sum that meets them. At q = (0, 0, −1/2) in the conventional cell's reciprocal axes, interpolation gives 0.64i THz, and a supercell that holds that wave vector gives 0.60i THz. So the structure may distort when cold, and values that hang on the lowest modes are unsure. In S2 48% of the rms force at 600 K isn't harmonic, so its values at that temperature and above are rough. No separate long-range electric term is added to the phonons, so the splitting of longitudinal from transverse optical modes is missing at Γ and rough near it.
